# Work function: La2GaCu10Si5Sb6, polymorph F1-2

The slabs' levels are VASP's, in r²SCAN+rVV10.

La2GaCu10Si5Sb6 is treated as an alloy, with no charges.

## Set-up

The slabs are cut from polymorph F1-2, as DFT relaxed it. The slabs are those of the surface energies, with the same indices.

As it is calculated here, without spin or U, the crystal is a metal, so it has a work function and no band edges. That is the energy from the Fermi level to the vacuum just outside a face.

## The (100) face

The slab has 96 atoms in 2 repeats of the crystal, and as cut is 10.8 Å thick. No thicker one was run in DFT.

This is VASP's electrostatic energy of an electron, averaged over planes, on the slab's own zero. Each pair is a height above the slab's middle in Å and the energy in eV.

```
−12.71 5.112; −12.21 5.112; −11.71 5.112; −11.21 5.112; −10.71 5.112; −10.21 5.112; −9.71 5.112; −9.21 5.112; −8.71 5.111; −8.21 5.107; −7.71 5.092; −7.21 5.035; −6.71 4.813; −6.21 3.990; −5.71 1.653; −5.21 −2.190; −4.71 −6.162; −4.21 −7.895; −3.71 −6.358; −3.21 −6.389; −2.71 −6.626; −2.21 −6.734; −1.71 −7.348; −1.21 −7.879; −0.71 −7.912; −0.21 −5.604; 0.29 −4.212; 0.79 −4.988; 1.29 −7.126; 1.79 −6.990; 2.29 −6.155; 2.79 −7.795; 3.29 −7.457; 3.79 −7.214; 4.29 −7.609; 4.79 −6.922; 5.29 −3.622; 5.79 −0.325; 6.29 2.443; 6.79 4.152; 7.29 4.715; 7.79 4.877; 8.29 4.922; 8.79 4.934; 9.29 4.937; 9.79 4.938; 10.29 4.939; 10.79 4.939; 11.29 4.939; 11.79 4.939; 12.29 4.939; 12.79 4.939
```

The vacuum level, read 1.5 Å from the cell's edge, is 5.112 eV below the slab and 4.939 above it. It changes by 0.000 eV over the next 0.7 Å inward.

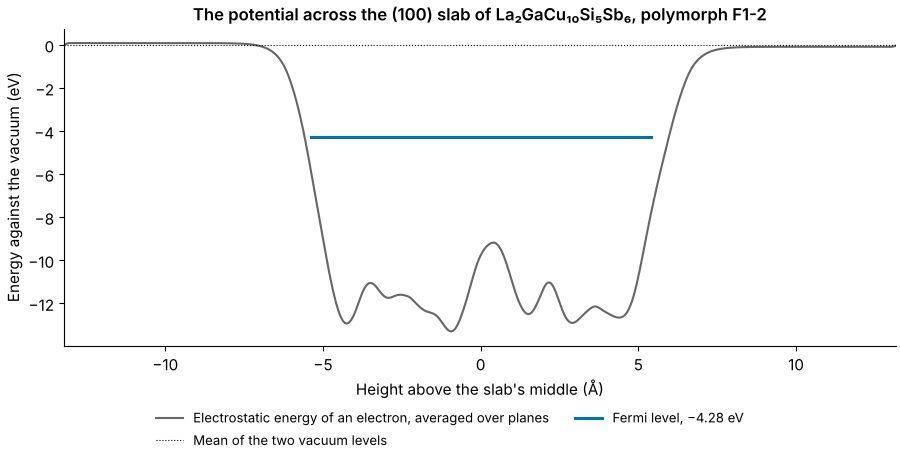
The potential across the (100) slab in r²SCAN+rVV10, with its Fermi level.

```
 E-fermi :   0.7432     XC(G=0):  -5.8087     alpha+bet : -5.7510
```

The slab's Fermi level is 0.743 eV, so its work function is 4.37 and 4.20 eV below and above.

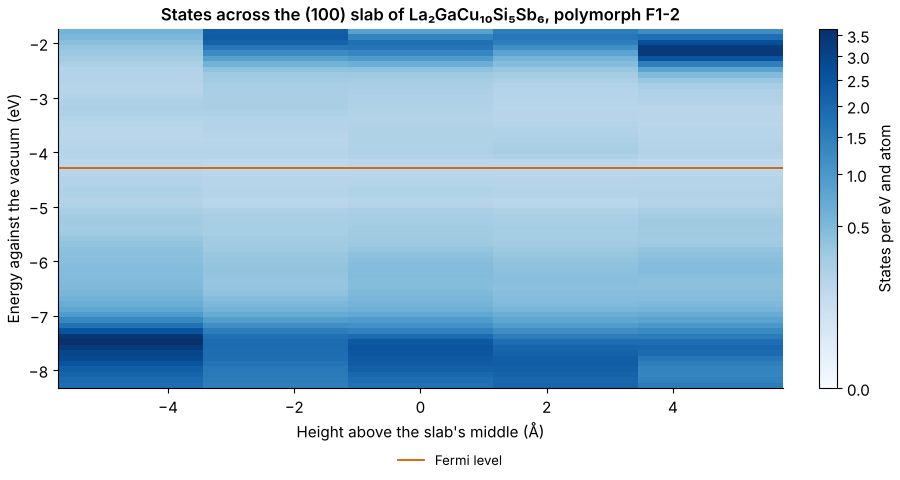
The density of states in slices across the (100) slab in r²SCAN+rVV10, counting only what lies within the atoms' spheres, with each atom shared between its two nearest slices. It comes from a 4×2×1 mesh with each level broadened by a Gaussian of 0.1 eV, so edges are blurred and a wide band can show false dips. The colour scale is stretched at its low end, so that faint states show.

## The (001) face

The slab has 48 atoms in 1 repeat of the crystal, and as cut is 18.2 Å thick. No thicker one was run in DFT.

This is VASP's electrostatic energy of an electron, averaged over planes, on the slab's own zero. Each pair is a height above the slab's middle in Å and the energy in eV.

```
−16.43 6.293; −15.93 6.293; −15.43 6.293; −14.93 6.292; −14.43 6.292; −13.93 6.291; −13.43 6.290; −12.93 6.289; −12.43 6.287; −11.93 6.282; −11.43 6.268; −10.93 6.218; −10.43 6.033; −9.93 5.375; −9.43 2.944; −8.93 −0.973; −8.43 −3.307; −7.93 −3.894; −7.43 −3.858; −6.93 −6.706; −6.43 −6.844; −5.93 −1.784; −5.43 −0.713; −4.93 −4.014; −4.43 −8.731; −3.93 −9.338; −3.43 −3.386; −2.93 −6.734; −2.43 −9.968; −1.93 −5.614; −1.43 −2.252; −0.93 −0.690; −0.43 −4.685; 0.07 −7.217; 0.57 −4.898; 1.07 −3.650; 1.57 −3.580; 2.07 −4.283; 2.57 −8.464; 3.07 −6.826; 3.57 −3.952; 4.07 −5.293; 4.57 −5.346; 5.07 −5.650; 5.57 −3.681; 6.07 −2.704; 6.57 −8.306; 7.07 −11.132; 7.57 −5.996; 8.07 −4.204; 8.57 −3.553; 9.07 −1.133; 9.57 2.503; 10.07 5.244; 10.57 5.990; 11.07 6.207; 11.57 6.266; 12.07 6.282; 12.57 6.286; 13.07 6.287; 13.57 6.287; 14.07 6.287; 14.57 6.287; 15.07 6.287; 15.57 6.287; 16.07 6.287; 16.57 6.287
```

The vacuum level, read 1.5 Å from the cell's edge, is 6.293 eV below the slab and 6.287 above it. It changes by 0.001 eV over the next 0.7 Å inward.

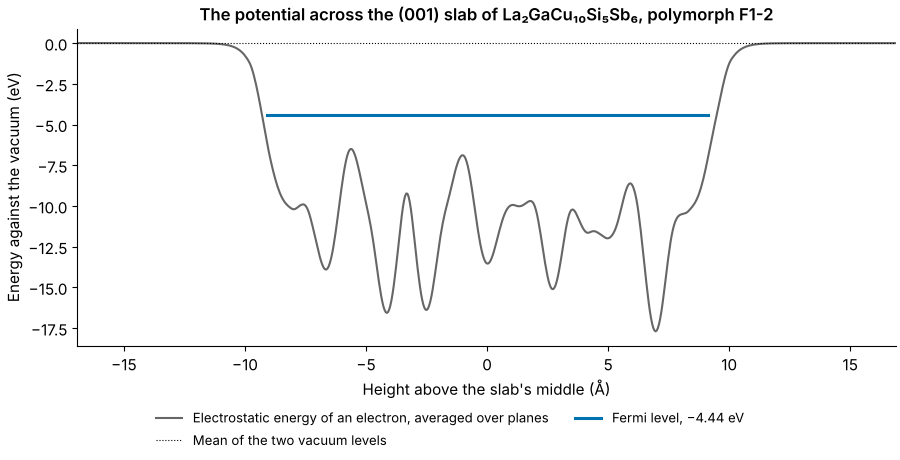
The potential across the (001) slab in r²SCAN+rVV10, with its Fermi level.

At each point of the relaxation the driver returned the mean vacuum level and the Fermi level, in eV.

| Point | Vacuum | Fermi level | Difference |
| --- | --- | --- | --- |
| 1 | 6.313 | 1.818 | 4.495 |
| 2 | 6.290 | 1.845 | 4.445 |

```
 E-fermi :   1.8453     XC(G=0):  -7.0322     alpha+bet : -7.0984
```

The slab's Fermi level is 1.845 eV, so its work function is 4.45 and 4.44 eV below and above.

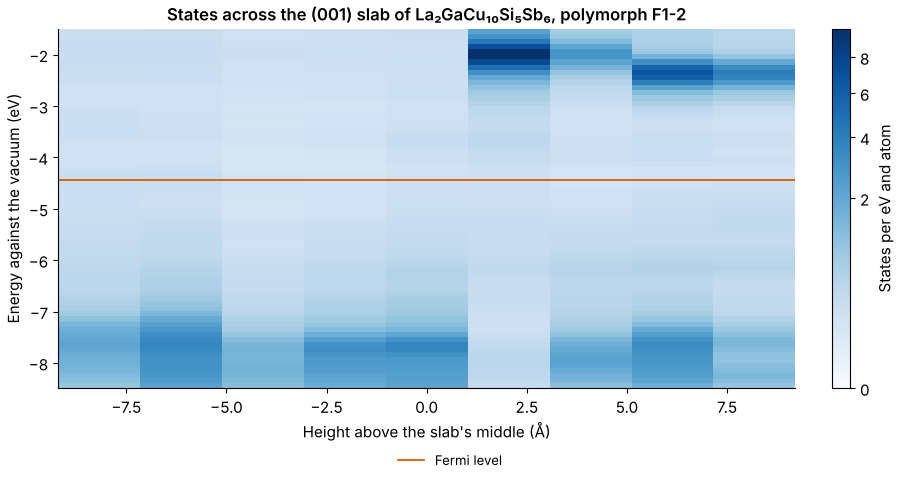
The density of states in slices across the (001) slab in r²SCAN+rVV10, counting only what lies within the atoms' spheres, with each atom shared between its two nearest slices. It comes from a 6×5×1 mesh with each level broadened by a Gaussian of 0.1 eV, so edges are blurred and a wide band can show false dips. The colour scale is stretched at its low end, so that faint states show.

## Result and limits

In r²SCAN+rVV10 the work function is 4.37 and 4.20 eV on the two sides of (100) and 4.45 and 4.44 eV on the two sides of (001). The faces are clean and in vacuum. Water, adsorbates or another termination add dipoles, which would move these levels. Spin–orbit coupling is left out. (100) is at PET-MAD's geometry, and has no error bar.
